# Thermal expansion and heat capacity: SrLi2ThO4, polymorph F1

The nominal charges in SrLi2ThO4 are Sr +2, Li +1, Th +4 and O -2.

The potential here is PET-OMat (pet-omat-s v1.0.0), an open one that learned PBE and covers these elements. It has no spin–orbit coupling, and no bar covers that. Th is given a mass of 232.04, and the heat and damage of radioactive decay are left out.

A harmonic crystal doesn't expand. A real one does because its frequencies change with strain, so that straining it can lower the phonons' free energy at the cost of some elastic energy. Two routes are taken. The first expands to first order about the static structure, which gives every direction. The second finds the least of the free energy over several volumes, which also gives the bulk modulus against temperature, but it keeps the static shape of the cell at each volume. Neither includes the change of frequency that the phonons' own amplitudes bring.

Polymorph F1's values are those of ordering F1-1 (P-1, 16 atoms) alone. It stands for 100% of the weight at 300 K, which is its own and that of any other orderings that weren't calculated and are assigned to it. It is periodic, so disorder among the sites isn't included.

## Polymorph F1

The ordering (P-1, 16 atoms) was taken from DFT and relaxed again in PET-OMat, since phonons need a structure at rest in the forces that are used. Its volume went from 12.861 to 13.313 Å³ per atom, a change of 3.5%, and the furthest that an atom moved within the cell was 0.078 Å. The conventional cell is then a = 5.853, b = 5.952 and c = 6.266 Å, with α = 94.9°, β = 90.6° and γ = 101.6°.

The force constants come from moving each of the 16 atoms of the primitive cell by ±0.02 Å along three axes, in a supercell of 352 atoms whose shortest repeat is 18.2 Å. On a mesh of 10×10×10 wave vectors, which avoids Γ, the frequencies reach 18.78 THz and average 9.31 THz. As interpolated, the lowest is imaginary, at 0.61i THz, and the 0.03% of the modes that are imaginary or under 0.1 THz are left out of every sum.

The mesh's modes are spread as follows, per atom of the crystal. Each mode is divided among the elements by their shares of its kinetic energy.

| Frequency (THz) | All | Li | O | Sr | Th |
| --- | --- | --- | --- | --- | --- |
| 0.00 to 0.63 | 0.0025 | 0.0001 | 0.0004 | 0.0005 | 0.0015 |
| 0.63 to 1.25 | 0.0135 | 0.0004 | 0.0020 | 0.0026 | 0.0085 |
| 1.25 to 1.88 | 0.0393 | 0.0009 | 0.0046 | 0.0081 | 0.0256 |
| 1.88 to 2.50 | 0.0890 | 0.0015 | 0.0068 | 0.0234 | 0.0574 |
| 2.50 to 3.13 | 0.1490 | 0.0019 | 0.0060 | 0.0624 | 0.0787 |
| 3.13 to 3.76 | 0.1406 | 0.0025 | 0.0057 | 0.0738 | 0.0587 |
| 3.76 to 4.38 | 0.1203 | 0.0031 | 0.0059 | 0.0644 | 0.0468 |
| 4.38 to 5.01 | 0.1462 | 0.0045 | 0.0084 | 0.0963 | 0.0371 |
| 5.01 to 5.63 | 0.0488 | 0.0017 | 0.0037 | 0.0209 | 0.0225 |
| 5.63 to 6.26 | 0.0124 | 0.0017 | 0.0085 | 0.0007 | 0.0014 |
| 6.26 to 6.89 | 0.0845 | 0.0115 | 0.0641 | 0.0046 | 0.0043 |
| 6.89 to 7.51 | 0.1200 | 0.0089 | 0.1024 | 0.0028 | 0.0060 |
| 7.51 to 8.14 | 0.1680 | 0.0144 | 0.1444 | 0.0029 | 0.0063 |
| 8.14 to 8.76 | 0.1741 | 0.0220 | 0.1468 | 0.0018 | 0.0036 |
| 8.76 to 9.39 | 0.1639 | 0.0324 | 0.1282 | 0.0011 | 0.0022 |
| 9.39 to 10.02 | 0.1975 | 0.0494 | 0.1452 | 0.0013 | 0.0016 |
| 10.02 to 10.64 | 0.1625 | 0.0477 | 0.1125 | 0.0009 | 0.0014 |
| 10.64 to 11.27 | 0.1465 | 0.0514 | 0.0931 | 0.0009 | 0.0011 |
| 11.27 to 11.89 | 0.1483 | 0.0527 | 0.0938 | 0.0007 | 0.0010 |
| 11.89 to 12.52 | 0.1544 | 0.0488 | 0.1039 | 0.0007 | 0.0010 |
| 12.52 to 13.15 | 0.1127 | 0.0462 | 0.0649 | 0.0007 | 0.0009 |
| 13.15 to 13.77 | 0.0890 | 0.0465 | 0.0409 | 0.0007 | 0.0009 |
| 13.77 to 14.40 | 0.0895 | 0.0484 | 0.0399 | 0.0005 | 0.0008 |
| 14.40 to 15.02 | 0.1126 | 0.0802 | 0.0306 | 0.0005 | 0.0013 |
| 15.02 to 15.65 | 0.0744 | 0.0488 | 0.0242 | 0.0004 | 0.0010 |
| 15.65 to 16.28 | 0.0682 | 0.0403 | 0.0268 | 0.0004 | 0.0007 |
| 16.28 to 16.90 | 0.0569 | 0.0313 | 0.0246 | 0.0003 | 0.0007 |
| 16.90 to 17.53 | 0.0529 | 0.0244 | 0.0277 | 0.0003 | 0.0005 |
| 17.53 to 18.15 | 0.0517 | 0.0225 | 0.0283 | 0.0003 | 0.0006 |
| 18.15 to 18.78 | 0.0100 | 0.0040 | 0.0058 | 0.0001 | 0.0001 |

### Heat capacity and entropy

With x = hν/kT, a mode adds k·x²eˣ/(eˣ − 1)² to the heat capacity, k[x/(eˣ − 1) − ln(1 − e⁻ˣ)] to the entropy, and hν/2 + kT ln(1 − e⁻ˣ) to the free energy. These are averaged over the mesh, and given per atom. The mean square frequency is 105.19 THz², which corresponds to a Debye temperature of (h/k)·√(5⟨ν²⟩/3) = 635 K.

| T (K) | Free energy (meV) | Energy (meV) | Entropy (k) | Cv (k) | Cv (J/(g K)) |
| --- | --- | --- | --- | --- | --- |
| 0 | 57.74 | 57.74 | 0.0000 | 0.0000 | 0.0000 |
| 30 | 57.71 | 57.84 | 0.0516 | 0.1361 | 0.0228 |
| 40 | 57.64 | 58.00 | 0.1054 | 0.2452 | 0.0410 |
| 50 | 57.52 | 58.27 | 0.1725 | 0.3605 | 0.0603 |
| 75 | 56.94 | 59.37 | 0.3757 | 0.6672 | 0.1116 |
| 100 | 55.88 | 61.15 | 0.6119 | 0.9908 | 0.1658 |
| 125 | 54.29 | 63.63 | 0.8667 | 1.2993 | 0.2174 |
| 150 | 52.14 | 66.72 | 1.1282 | 1.5707 | 0.2628 |
| 200 | 46.17 | 74.45 | 1.6408 | 1.9859 | 0.3323 |
| 250 | 38.06 | 83.64 | 2.1158 | 2.2624 | 0.3785 |
| 300 | 28.00 | 93.81 | 2.5457 | 2.4469 | 0.4094 |
| 350 | 16.18 | 104.64 | 2.9330 | 2.5731 | 0.4305 |
| 400 | 2.78 | 115.93 | 3.2827 | 2.6620 | 0.4454 |
| 450 | −12.06 | 127.54 | 3.6001 | 2.7265 | 0.4562 |
| 500 | −28.21 | 139.40 | 3.8900 | 2.7745 | 0.4642 |
| 600 | −63.99 | 163.61 | 4.4021 | 2.8396 | 0.4751 |
| 700 | −103.87 | 188.27 | 4.8431 | 2.8803 | 0.4819 |
| 800 | −147.31 | 213.21 | 5.2296 | 2.9073 | 0.4865 |
| 900 | −193.88 | 238.35 | 5.5732 | 2.9261 | 0.4896 |
| 1000 | −243.26 | 263.63 | 5.8822 | 2.9397 | 0.4919 |

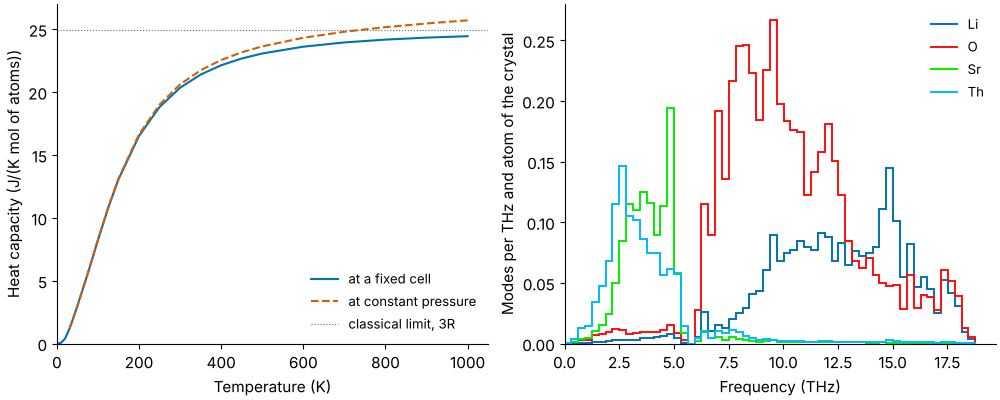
The lattice's heat capacity in F1 (left), and the density of the phonons from which it comes, divided among the elements by their shares of each mode's kinetic energy (right).

### Stiffness

The cell was strained by ±0.6% in each of the six Voigt directions, with shears as engineering strains, and its atoms were relaxed each time. x, y and z are the Cartesian axes in which the conventional cell's unit vectors are a = (1.000, 0.000, 0.000), b = (−0.201, 0.980, 0.000), c = (−0.009, −0.090, 0.996). Stresses are in GPa, and positive in tension.

| Strain | xx | yy | zz | yz | xz | xy | Energy (meV/atom) | Largest shift (Å) |
| --- | --- | --- | --- | --- | --- | --- | --- | --- |
| +xx | 1.184 | 0.339 | 0.324 | 0.053 | 0.050 | 0.139 | 0.297 | 0.005 |
| −xx | −1.213 | −0.350 | −0.346 | −0.060 | −0.046 | −0.131 | 0.301 | 0.005 |
| +yy | 0.339 | 0.847 | 0.306 | 0.135 | 0.026 | −0.041 | 0.211 | 0.013 |
| −yy | −0.349 | −0.856 | −0.316 | −0.150 | −0.026 | 0.043 | 0.213 | 0.013 |
| +zz | 0.329 | 0.304 | 1.127 | 0.022 | −0.016 | −0.062 | 0.284 | 0.008 |
| −zz | −0.343 | −0.318 | −1.184 | −0.027 | 0.015 | 0.074 | 0.293 | 0.008 |
| +yz | 0.053 | 0.144 | 0.024 | 0.213 | −0.027 | 0.018 | 0.053 | 0.008 |
| −yz | −0.059 | −0.141 | −0.025 | −0.220 | 0.036 | −0.019 | 0.055 | 0.008 |
| +xz | 0.042 | 0.026 | −0.020 | −0.034 | 0.331 | 0.011 | 0.082 | 0.007 |
| −xz | −0.054 | −0.026 | 0.009 | 0.028 | −0.327 | −0.010 | 0.082 | 0.007 |
| +xy | 0.133 | −0.041 | −0.071 | 0.018 | 0.011 | 0.390 | 0.097 | 0.007 |
| −xy | −0.134 | 0.043 | 0.062 | −0.020 | −0.013 | −0.388 | 0.097 | 0.007 |

Each column of the stiffness is the difference between two such stresses over 0.012. So C₁₁ = (1.184 − (−1.213))/0.012 = 199.7 GPa. Making the matrix symmetric and giving it the relaxed structure's symmetry changes no entry by more than 0.2 GPa.

| C (GPa) | xx | yy | zz | yz | xz | xy |
| --- | --- | --- | --- | --- | --- | --- |
| xx | 199.7 | 57.4 | 55.9 | 9.4 | 8.0 | 22.3 |
| yy | 57.4 | 142.0 | 51.8 | 23.7 | 4.4 | −7.0 |
| zz | 55.9 | 51.8 | 192.6 | 4.1 | −2.5 | −11.2 |
| yz | 9.4 | 23.7 | 4.1 | 36.1 | −5.2 | 3.1 |
| xz | 8.0 | 4.4 | −2.5 | −5.2 | 54.9 | 1.9 |
| xy | 22.3 | −7.0 | −11.2 | 3.1 | 1.9 | 64.9 |

Its least eigenvalue is 28.5 GPa, so it resists every strain. Its inverse is the compliance S, and one over the sum of S's upper left nine entries is the static bulk modulus under even pressure, 87.2 GPa.

### Grüneisen parameters

The force constants were calculated again in each of the twelve strained cells. A mode with eigenvector e and angular frequency ω then has γᵢ = −⟨e|∂D/∂εᵢ|e⟩/(2ω²) = −∂ln ω/∂εᵢ, where D is the dynamical matrix, and its volume parameter is the mean of γ along x, y and z. The optical modes at Γ are these. Modes within 0.005 THz share their mean. No separate long-range electric term is added to the phonons, so the splitting of longitudinal from transverse optical modes is missing at Γ and rough near it.

| Mode | THz | Mostly | γ xx | γ yy | γ zz | γ volume |
| --- | --- | --- | --- | --- | --- | --- |
| 4 | 3.00 | Sr 80% | 0.18 | 0.20 | 2.28 | 0.89 |
| 5 | 3.05 | Sr 73% | 2.35 | 1.13 | 2.08 | 1.85 |
| 6 | 3.21 | Th 89% | 0.89 | −0.19 | 2.54 | 1.08 |
| 7 | 3.79 | Th 71% | 2.27 | 1.20 | −0.13 | 1.12 |
| 8 | 3.88 | Sr 70% | 1.24 | 1.44 | 0.88 | 1.18 |
| 9 | 4.19 | Sr 59% | 2.48 | −0.41 | 1.08 | 1.05 |
| 10 | 4.77 | Sr 67% | 1.68 | 0.94 | 0.93 | 1.18 |
| 11 | 4.82 | Sr 68% | 1.77 | 1.56 | 2.71 | 2.01 |
| 12 | 5.22 | Sr 44% | 1.50 | −0.63 | 1.14 | 0.67 |
| 13 | 6.24 | O 67% | 1.05 | 2.78 | 0.94 | 1.59 |
| 14 | 6.59 | O 85% | 2.66 | 1.69 | 0.31 | 1.55 |
| 15 | 6.93 | O 78% | 2.99 | 1.13 | 1.33 | 1.82 |
| 16 | 7.38 | O 89% | 1.79 | 1.51 | 1.00 | 1.43 |
| 17 | 7.39 | O 93% | 1.34 | 2.18 | 0.99 | 1.50 |
| 18 | 7.61 | O 78% | 0.65 | 0.42 | 0.97 | 0.68 |
| 19 | 7.89 | O 89% | 0.98 | 0.81 | 1.52 | 1.10 |
| 20 | 8.20 | O 93% | 1.38 | 1.10 | 2.87 | 1.78 |
| 21 | 8.56 | O 87% | 2.06 | 1.05 | 0.88 | 1.33 |
| 22 | 8.87 | O 71% | 2.50 | 1.68 | 1.61 | 1.93 |
| 23 | 8.89 | O 84% | 1.71 | 0.45 | 0.87 | 1.01 |
| 24 | 9.37 | O 57% | 1.42 | 2.04 | −0.26 | 1.07 |
| 25 | 9.46 | O 88% | 1.59 | 1.68 | 0.53 | 1.27 |
| 26 | 9.62 | O 63% | 1.90 | 1.34 | 1.03 | 1.42 |
| 27 | 9.76 | O 85% | 2.87 | −0.54 | 1.07 | 1.13 |
| 28 | 9.99 | O 82% | 2.38 | 0.49 | 2.06 | 1.64 |
| 29 | 10.05 | O 56% | 0.95 | 0.53 | 1.22 | 0.90 |
| 30 | 10.39 | O 60% | 1.03 | 1.24 | 1.73 | 1.33 |
| 31 | 10.49 | O 86% | 0.99 | 0.91 | 1.61 | 1.17 |
| 32 | 11.09 | Li 75% | 1.52 | 0.52 | 0.91 | 0.98 |
| 33 | 11.48 | O 74% | 0.75 | 0.56 | 2.31 | 1.21 |
| 34 | 11.66 | O 82% | 3.00 | 0.84 | 0.55 | 1.46 |
| 35 | 11.74 | O 57% | 0.45 | 0.59 | 1.58 | 0.88 |
| 36 | 12.23 | O 57% | 0.88 | 0.66 | 2.24 | 1.26 |
| 37 | 12.49 | O 90% | 0.76 | 1.92 | 0.92 | 1.20 |
| 38 | 12.69 | O 64% | 1.37 | 0.95 | 0.53 | 0.95 |
| 39 | 13.31 | Li 61% | 0.86 | 0.63 | 2.02 | 1.17 |
| 40 | 13.81 | O 64% | 0.65 | 0.71 | 1.38 | 0.91 |
| 41 | 14.08 | Li 82% | 1.37 | 0.46 | 2.14 | 1.32 |
| 42 | 14.27 | Li 53% | 0.48 | 0.49 | 0.95 | 0.64 |
| 43 | 14.87 | Li 87% | 2.47 | 0.79 | 1.56 | 1.61 |
| 44 | 15.32 | Li 88% | 2.69 | 0.34 | 0.82 | 1.28 |
| 45 | 15.46 | Li 73% | 1.09 | 0.95 | 2.16 | 1.40 |
| 46 | 15.66 | O 60% | 0.85 | 0.59 | 1.91 | 1.12 |
| 47 | 16.74 | O 87% | 1.17 | 0.83 | 0.71 | 0.90 |
| 48 | 16.95 | Li 76% | 0.70 | 0.30 | 2.27 | 1.09 |

Over the whole mesh, with the branches numbered by frequency at each wave vector:

| Branch | Range (THz) | Mean γ | Its standard deviation | Heat capacity at 300 K (k) | Mostly |
| --- | --- | --- | --- | --- | --- |
| 1 | 0.61i to 2.61 | 0.79 | 0.89 | 0.979 | Th 65% |
| 2 | 0.38 to 2.72 | 0.90 | 0.39 | 0.991 | Th 65% |
| 3 | 0.64 to 2.83 | 1.16 | 0.41 | 0.987 | Th 65% |
| 4 | 2.46 to 3.16 | 1.11 | 0.41 | 0.983 | Th 48% |
| 5 | 2.87 to 3.38 | 1.10 | 0.31 | 0.980 | Sr 49% |
| 6 | 3.04 to 3.72 | 1.09 | 0.29 | 0.977 | Sr 49% |
| 7 | 3.22 to 3.98 | 1.27 | 0.27 | 0.972 | Sr 54% |
| 8 | 3.56 to 4.23 | 1.28 | 0.25 | 0.968 | Sr 57% |
| 9 | 3.94 to 4.55 | 1.14 | 0.26 | 0.962 | Sr 53% |
| 10 | 4.21 to 4.89 | 1.35 | 0.21 | 0.956 | Sr 61% |
| 11 | 4.63 to 5.05 | 1.52 | 0.21 | 0.951 | Sr 72% |
| 12 | 4.84 to 5.56 | 1.14 | 0.33 | 0.946 | Sr 48% |
| 13 | 6.12 to 6.75 | 1.08 | 0.16 | 0.918 | O 69% |
| 14 | 6.50 to 7.17 | 1.32 | 0.19 | 0.906 | O 86% |
| 15 | 6.94 to 7.63 | 1.39 | 0.27 | 0.897 | O 85% |
| 16 | 7.19 to 7.89 | 1.25 | 0.29 | 0.887 | O 84% |
| 17 | 7.42 to 8.12 | 1.21 | 0.27 | 0.880 | O 86% |
| 18 | 7.65 to 8.52 | 1.18 | 0.29 | 0.874 | O 86% |
| 19 | 7.80 to 8.64 | 1.27 | 0.28 | 0.868 | O 87% |
| 20 | 7.97 to 8.73 | 1.42 | 0.25 | 0.861 | O 85% |
| 21 | 8.24 to 9.05 | 1.37 | 0.28 | 0.855 | O 83% |
| 22 | 8.57 to 9.30 | 1.27 | 0.23 | 0.847 | O 80% |
| 23 | 8.83 to 9.47 | 1.23 | 0.20 | 0.839 | O 77% |
| 24 | 9.13 to 9.61 | 1.25 | 0.22 | 0.832 | O 77% |
| 25 | 9.36 to 9.73 | 1.32 | 0.21 | 0.826 | O 72% |
| 26 | 9.50 to 10.05 | 1.25 | 0.18 | 0.820 | O 74% |
| 27 | 9.63 to 10.31 | 1.25 | 0.18 | 0.813 | O 72% |
| 28 | 9.91 to 10.58 | 1.34 | 0.26 | 0.804 | O 68% |
| 29 | 10.07 to 10.78 | 1.25 | 0.24 | 0.796 | O 69% |
| 30 | 10.28 to 11.01 | 1.28 | 0.23 | 0.789 | O 68% |
| 31 | 10.51 to 11.18 | 1.29 | 0.23 | 0.781 | O 67% |
| 32 | 10.92 to 11.51 | 1.16 | 0.24 | 0.770 | O 59% |
| 33 | 11.25 to 11.75 | 1.20 | 0.14 | 0.759 | O 62% |
| 34 | 11.51 to 12.18 | 1.14 | 0.15 | 0.750 | O 63% |
| 35 | 11.74 to 12.32 | 1.08 | 0.15 | 0.742 | O 66% |
| 36 | 11.94 to 12.50 | 1.08 | 0.15 | 0.734 | O 71% |
| 37 | 12.17 to 12.82 | 1.02 | 0.16 | 0.723 | O 65% |
| 38 | 12.47 to 13.32 | 0.87 | 0.16 | 0.712 | O 55% |
| 39 | 12.78 to 14.00 | 1.03 | 0.18 | 0.695 | Li 50% |
| 40 | 13.00 to 14.23 | 1.08 | 0.18 | 0.683 | Li 55% |
| 41 | 13.53 to 14.70 | 1.23 | 0.24 | 0.667 | Li 50% |
| 42 | 14.17 to 14.93 | 1.36 | 0.18 | 0.649 | Li 71% |
| 43 | 14.38 to 15.17 | 1.34 | 0.17 | 0.638 | Li 73% |
| 44 | 14.81 to 15.78 | 1.20 | 0.13 | 0.623 | Li 62% |
| 45 | 15.28 to 16.23 | 1.18 | 0.14 | 0.602 | Li 61% |
| 46 | 15.63 to 17.01 | 1.12 | 0.11 | 0.579 | Li 59% |
| 47 | 16.17 to 18.01 | 0.95 | 0.11 | 0.549 | O 56% |
| 48 | 16.96 to 18.78 | 0.95 | 0.09 | 0.530 | O 53% |

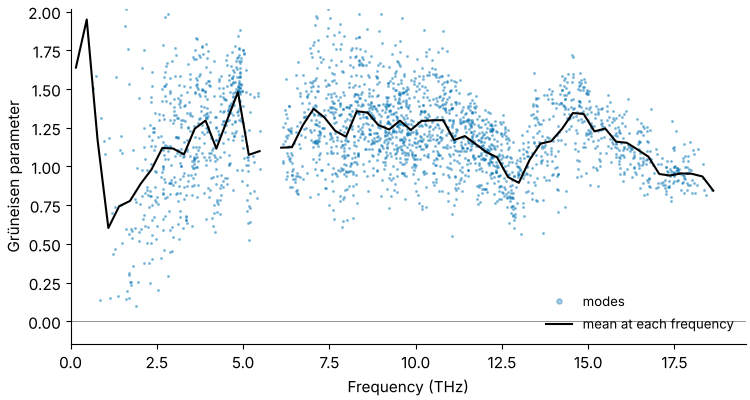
The volume Grüneisen parameters of 2,500 modes of F1 picked at random from the mesh, of which 12 lie outside the plot. A positive one softens as the crystal swells. Modes with a negative one hold 0.2% of the heat capacity at 300 K.

### Expansion to first order

Warming at a fixed cell builds up a thermal pressure, positive in compression, whose slope with temperature is Σ c·γᵢ/V over the modes, where c is a mode's heat capacity. Letting the cell yield turns that into α = S·Σ c·γ/V. At 300 K, Cv = 2.4469 k per atom and V = 13.313 Å³ per atom, so Cv/V = 2.5375 MPa/K.

| Direction | γ, weighted by heat capacity | Thermal pressure's slope (MPa/K) | α (10⁻⁶/K) |
| --- | --- | --- | --- |
| xx | 1.486 | 3.770 | 15.19 |
| yy | 0.817 | 2.073 | 1.15 |
| zz | 1.277 | 3.239 | 11.42 |
| yz | 0.298 | 0.756 | 16.11 |
| xz | 0.085 | 0.216 | 3.92 |
| xy | −0.069 | −0.175 | −6.73 |

The first three add up to a volume coefficient of 27.8×10⁻⁶/K, and the shears are engineering strains. The tensor's principal values are −4.1, 15.8, 16.0×10⁻⁶/K. Zero-point motion alone swells the static cell by 0.78% in volume. The heat capacity at constant pressure adds T·V·α·C·α, which is 0.0321 k per atom at 300 K.

| T (K) | γ = αBV/Cv | α along a (10⁻⁶/K) | along b | along c | α volume | Volume over the static one (%) | Cp (J/(K mol of atoms)) |
| --- | --- | --- | --- | --- | --- | --- | --- |
| 30 | 0.667 | 1.27 | −0.78 | 0.66 | 1.08 | 0.782 | 1.131 |
| 40 | 0.736 | 2.03 | −1.00 | 1.20 | 2.15 | 0.783 | 2.039 |
| 50 | 0.786 | 2.83 | −1.07 | 1.71 | 3.37 | 0.786 | 2.999 |
| 75 | 0.864 | 4.86 | −0.72 | 2.80 | 6.86 | 0.799 | 5.553 |
| 100 | 0.904 | 6.85 | −0.06 | 3.89 | 10.65 | 0.821 | 8.253 |
| 125 | 0.924 | 8.68 | 0.63 | 5.01 | 14.29 | 0.852 | 10.836 |
| 150 | 0.935 | 10.25 | 1.22 | 6.07 | 17.48 | 0.892 | 13.117 |
| 200 | 0.946 | 12.61 | 2.11 | 7.80 | 22.36 | 0.992 | 16.631 |
| 250 | 0.951 | 14.16 | 2.67 | 9.02 | 25.60 | 1.112 | 19.002 |
| 300 | 0.953 | 15.19 | 3.04 | 9.86 | 27.76 | 1.246 | 20.611 |
| 350 | 0.955 | 15.90 | 3.28 | 10.44 | 29.23 | 1.389 | 21.736 |
| 400 | 0.956 | 16.39 | 3.45 | 10.86 | 30.27 | 1.538 | 22.550 |
| 450 | 0.956 | 16.75 | 3.57 | 11.16 | 31.02 | 1.691 | 23.161 |
| 500 | 0.957 | 17.02 | 3.66 | 11.39 | 31.59 | 1.848 | 23.633 |
| 600 | 0.957 | 17.38 | 3.78 | 11.70 | 32.34 | 2.168 | 24.318 |
| 700 | 0.958 | 17.60 | 3.86 | 11.89 | 32.82 | 2.494 | 24.798 |
| 800 | 0.958 | 17.75 | 3.91 | 12.02 | 33.13 | 2.824 | 25.161 |
| 900 | 0.958 | 17.86 | 3.94 | 12.12 | 33.35 | 3.156 | 25.455 |
| 1000 | 0.958 | 17.93 | 3.97 | 12.18 | 33.51 | 3.490 | 25.705 |

Under 30 K the mesh is too coarse for the few modes that count.

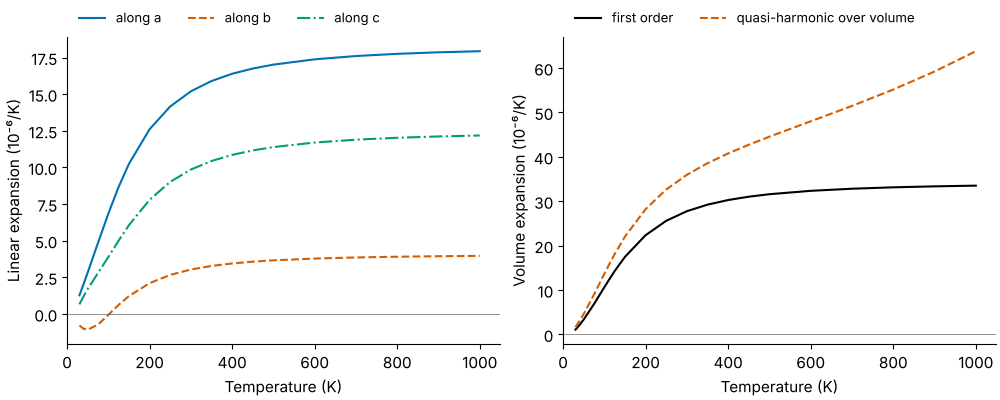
The coefficients of thermal expansion of F1, along the conventional cell's axes to first order (left) and of its volume (right). The quasi-harmonic curve ends where its least free energy leaves the volumes in the fit, or at 1,000 K.

### The quasi-harmonic approximation over volume

At each of these volumes the cell's shape and the atoms were relaxed in the static potential, and the phonons were calculated again. Energies are in meV per atom, the static one being measured from the static minimum.

| Change (%) | Volume (Å³/atom) | Static energy | Static pressure (GPa) | Lowest mode (THz) | Mean (THz) | Phonons' free energy at 0 K | 300 K | 600 K | 900 K | In the fit |
| --- | --- | --- | --- | --- | --- | --- | --- | --- | --- | --- |
| −3.5 | 12.847 | 4.58 | 3.225 | 0.49i | 9.638 | 59.79 | 31.37 | −58.09 | −185.28 | no |
| −2.0 | 13.047 | 1.48 | 1.802 | 0.63i | 9.485 | 58.84 | 29.64 | −61.18 | −189.80 | yes |
| −1.0 | 13.180 | 0.36 | 0.884 | 0.59i | 9.398 | 58.30 | 28.88 | −62.47 | −191.67 | yes |
| 0.0 | 13.313 | 0.00 | 0.000 | 0.61i | 9.308 | 57.74 | 28.00 | −63.99 | −193.88 | yes |
| 1.0 | 13.446 | 0.36 | −0.860 | 0.63i | 9.212 | 57.14 | 27.01 | −65.72 | −196.40 | yes |
| 2.0 | 13.580 | 1.42 | −1.680 | 0.69i | 9.098 | 56.44 | 25.77 | −67.92 | −199.61 | yes |
| 3.5 | 13.779 | 4.24 | −2.837 | 0.72i | 8.949 | 55.51 | 24.20 | −70.70 | −203.68 | yes |
| 5.0 | 13.979 | 8.46 | −3.929 | 0.75i | 8.799 | 54.59 | 22.55 | −73.66 | −208.01 | yes |
| 7.0 | 14.245 | 16.12 | −5.254 | 0.81i | 8.588 | 53.28 | 20.17 | −77.93 | −214.27 | yes |
| 9.5 | 14.578 | 28.59 | −6.721 | 0.90i | 8.345 | 51.77 | 17.26 | −83.20 | −222.00 | yes |

Modes that are imaginary or under 0.1 THz are left out of the sums, and take their entropy with them. So the fit uses the longest run of volumes round the static one in which a real lowest mode keeps a third of its frequency, the share that is left out changes by under 0.05%, the cell relaxed, and the results lie on smooth curves.

The static energy is fitted by a third-order Birch–Murnaghan curve, which gives the calculated pressures within 0.03 GPa, and the phonons' free energy by a parabola, which misses it at 300 K by at most 0.146 meV per atom. Their sum F is least at the equilibrium volume. There B = V·∂²F/∂V², α = (∂s/∂V)/B with s the entropy, and Cp = Cv + T·V·B·α².

| T (K) | Volume (Å³/atom) | B (GPa) | α volume (10⁻⁶/K) | The same to first order | Cp (J/(K mol of atoms)) |
| --- | --- | --- | --- | --- | --- |
| 0 | 13.4264 | 84.6 | 0.0 | 0.0 | 0.000 |
| 50 | 13.4276 | 84.4 | 4.6 | 3.4 | 3.058 |
| 75 | 13.4295 | 84.2 | 9.0 | 6.9 | 5.645 |
| 100 | 13.4333 | 83.9 | 13.7 | 10.7 | 8.372 |
| 125 | 13.4387 | 83.5 | 18.1 | 14.3 | 10.970 |
| 150 | 13.4455 | 83.0 | 22.0 | 17.5 | 13.256 |
| 200 | 13.4628 | 82.0 | 28.2 | 22.4 | 16.762 |
| 250 | 13.4831 | 80.8 | 32.7 | 25.6 | 19.118 |
| 300 | 13.5064 | 79.6 | 36.0 | 27.8 | 20.716 |
| 350 | 13.5317 | 78.4 | 38.6 | 29.2 | 21.835 |
| 400 | 13.5585 | 77.1 | 40.8 | 30.3 | 22.650 |
| 450 | 13.5868 | 75.8 | 42.7 | 31.0 | 23.269 |
| 500 | 13.6166 | 74.5 | 44.5 | 31.6 | 23.757 |
| 600 | 13.6798 | 71.8 | 48.0 | 32.3 | 24.499 |
| 700 | 13.7479 | 69.0 | 51.5 | 32.8 | 25.070 |
| 800 | 13.8214 | 66.1 | 55.2 | 33.1 | 25.568 |
| 900 | 13.9006 | 63.1 | 59.2 | 33.4 | 26.048 |
| 1000 | 13.9860 | 60.0 | 63.8 | 33.5 | 26.546 |

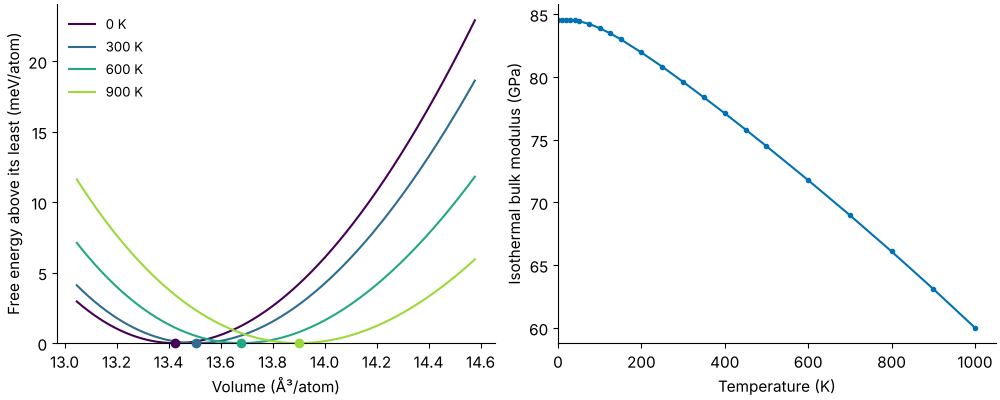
The fitted quasi-harmonic free energy of F1 against volume, each curve measured from its own lowest value, with a dot on each minimum that lies inside the range (left). The bulk modulus is the curvature at the minimum (right).

### Error bars

The first-order calculation was repeated with a supercell of 176 atoms, a mesh of 8×8×8 and strains of ±1.0%. Its lowest mode is 0.28 THz. At 300 K the two runs give the following.

| Run | α along a (10⁻⁶/K) | along b | along c | α volume | γ = αBV/Cv | Static B (GPa) | Cp (J/(K mol of atoms)) | Entropy (J/(K mol of atoms)) |
| --- | --- | --- | --- | --- | --- | --- | --- | --- |
| Main | 15.19 | 3.04 | 9.86 | 27.76 | 0.95 | 87.15 | 20.61 | 21.17 |
| Repeated | 14.68 | 4.97 | 9.65 | 28.52 | 0.98 | 87.03 | 20.60 | 21.21 |

The fit over volume was repeated without an outer volume.

| Fit | B (GPa) | α volume (10⁻⁶/K) |
| --- | --- | --- |
| All volumes | 79.61 | 35.96 |
| Without the smallest | 80.84 | 36.82 |
| Without the largest | 77.96 | 36.54 |

The potential was tested against r²SCAN+rVV10 in a cell of 16 atoms of F1, at rest and with every atom moved at random by about 0.06 Å along each axis, one way and then the opposite way. The part of the forces that changes sign is harmonic, and the part that keeps its sign is anharmonic.

| Part | DFT's rms force (eV/Å) | The potential's over DFT's, by least squares | Rms miss |
| --- | --- | --- | --- |
| Harmonic | 0.5840 | 0.97 | 4% |
| Anharmonic | 0.1327 | 1.00 | 15% |

Scaling each set of constants to match DFT gives a further row. The expansion goes as the cubic constants over the square of the harmonic ones, γ as their plain ratio, B as the harmonic ones, and the entropy as −1.5R times their logarithm.

| Value | Source | Arithmetic | Change |
| --- | --- | --- | --- |
| Volume expansion, first order (10⁻⁶/K) | supercell, mesh and strain | 28.52 − 27.76 | 0.76 |
| Volume expansion, first order (10⁻⁶/K) | the two theories | 35.96 − 27.76 | 8.20 |
| Volume expansion, first order (10⁻⁶/K) | the potential against DFT | 27.76 × (0.97²/1.00 − 1) | −1.64 |
| Volume expansion, quasi-harmonic over volume (10⁻⁶/K) | the two theories | 27.76 − 35.96 | −8.20 |
| Volume expansion, quasi-harmonic over volume (10⁻⁶/K) | the fit's range | 36.82 − 35.96 | 0.86 |
| Volume expansion, quasi-harmonic over volume (10⁻⁶/K) | the potential against DFT | 35.96 × (0.97²/1.00 − 1) | −2.13 |
| Grüneisen parameter, αBV/Cv | supercell, mesh and strain | 0.98 − 0.95 | 0.03 |
| Grüneisen parameter, αBV/Cv | the two theories | 8.20 × 0.0343, which is BV/Cv in 10⁶ K | 0.28 |
| Grüneisen parameter, αBV/Cv | the potential against DFT | 0.95 × (0.97/1.00 − 1) | −0.03 |
| Cp (J/(K mol of atoms)) | supercell, mesh and strain | 20.60 − 20.61 | −0.01 |
| Cp (J/(K mol of atoms)) | the expansion's bar | 2 × 8.40/35.87 × 0.27, which is Cp − Cv; 35.87 is the sum of the principal expansions without their signs | 0.13 |
| Vibrational entropy (J/(K mol of atoms)) | supercell, mesh and strain | 21.21 − 21.17 | 0.04 |
| Vibrational entropy (J/(K mol of atoms)) | the potential against DFT | 1.5R × ln 0.97 | −0.38 |
| Static bulk modulus (GPa) | supercell, mesh and strain | 87.03 − 87.15 | −0.12 |
| Static bulk modulus (GPa) | the potential against DFT | 87.15 × (1/0.97 − 1) | 2.70 |
| Bulk modulus, quasi-harmonic over volume (GPa) | the fit's range | 77.96 − 79.61 | −1.65 |
| Bulk modulus, quasi-harmonic over volume (GPa) | the potential against DFT | 79.61 × (1/0.97 − 1) | 2.46 |

A value's bar is the root of the sum of the squares of its changes, and at least one in the last place that is printed.

## The polymorph's values

| At 300 K | Value | Error bar | The bar covers |
| --- | --- | --- | --- |
| Volume expansion, first order (10⁻⁶/K) | 27.8 | ±8.4 | supercell, mesh and strain; the two theories; the potential against DFT |
| Volume expansion, quasi-harmonic over volume (10⁻⁶/K) | 36.0 | ±8.5 | the two theories; the fit's range; the potential against DFT |
| Grüneisen parameter, αBV/Cv | 0.95 | ±0.28 | supercell, mesh and strain; the two theories; the potential against DFT |
| Cp (J/(K mol of atoms)) | 20.61 | ±0.13 | supercell, mesh and strain; the expansion's bar |
| Vibrational entropy (J/(K mol of atoms)) | 21.17 | ±0.38 | supercell, mesh and strain; the potential against DFT |
| Static bulk modulus (GPa) | 87.2 | ±2.7 | supercell, mesh and strain; the potential against DFT |
| Bulk modulus, quasi-harmonic over volume (GPa) | 79.6 | ±3.0 | the fit's range; the potential against DFT |
| Cp (J/(g K)) | 0.415 | ±0.003 | supercell, mesh and strain; the expansion's bar |
| Debye temperature of the hot limit, from the mean square frequency (K) | 635 | not calculated | nothing |

The linear expansion of F1 at 300 K, to first order and in 10⁻⁶/K, is:

| Run | Along a | Along b | Along c | Least principal value | Middle | Greatest |
| --- | --- | --- | --- | --- | --- | --- |
| Main | 15.2 | 3.0 | 9.9 | −4.1 | 15.8 | 16.0 |
| Repeated with other settings | 14.7 | 5.0 | 9.7 | 0.0 | 11.9 | 16.6 |

As a test, six supercells were drawn from the harmonic phonons' own distribution of displacements, with zero-point motion. This is the rms force that the harmonic constants miss in them, as a share of the whole, at the first of 100, 300 and 600 K where it passes 40%. A large share need not shift an element's mean frequency much.

| T (K) | All atoms of F1 | Li | O | Sr | Th |
| --- | --- | --- | --- | --- | --- |
| 600 | 36% | 45% | 35% | 34% | 31% |

No bar covers anharmonicity beyond the quasi-harmonic level or the functional's error. The test against DFT enters only as overall ratios of the forces in a fixed cell, and strains nothing, so the potential's error can be far over these bars, most of all in the bulk modulus. As relaxed in the potential, F1 has only the symmetry P1 within the tolerance used, so tensors' entries that DFT's P-1 forbids, and small differences between its equal sites, shouldn't be trusted. This potential isn't exactly invariant under rotation, so that need not be a real distortion. With the force constants interpolated between the supercell's own wave vectors, F1 has imaginary modes down to 0.61i THz, which are left out of any sum that meets them. They may be artefacts of that interpolation. False softness tends to overstate the atoms' thermal motion, and makes other values that hang on the lowest modes less sure. For Li in F1 45% of the rms force isn't harmonic at 600 K, so that element's motion is rough from there. No separate long-range electric term is added to the phonons, so the splitting of longitudinal from transverse optical modes is missing at Γ and rough near it. Values above room temperature assume that the phase survives.
